# Phonon polaritons: Na9CaCu9Hg6Pd2Br36, polymorph F1

The nominal charges in Na9CaCu9Hg6Pd2Br36 are Na +1, Ca +2, Cu +1, Hg +2, Pd +2 and Br -1.

The state of this polymorph that was run is F1-1.

The modes are from r²SCAN+rVV10, and the response to a field from r²SCAN, in our DFT code.

Light and a polar vibration of the same frequency mix into a phonon polariton. Its wave vector is k = 2πν√ε(ν), where ε(ν) is ε∞ plus each mode's S/(ν₀² − ν²). The strengths S follow from the Born charges and the modes, and are printed in the log of the infrared spectrum.

With ε∞ of 4.769, 4.645 and 5.014 along x, y and z, and without damping, these give the following. A dash marks a negative permittivity, at which no wave travels. Only the diagonal is used, which is approximate in a crystal of this low symmetry.

| cm⁻¹ | ε xx | ε yy | ε zz | k/2π along x, y, z's fields (cm⁻¹) |
| --- | --- | --- | --- | --- |
| 5.4 | 10.64 | 11.03 | 8.12 | 18 18 15 |
| 10.4 | 14.18 | 11.92 | 8.25 | 39 36 30 |
| 15.4 | 6.75 | 13.45 | 8.25 | 40 56 44 |
| 20.4 | 11.77 | 20.48 | 8.77 | 70 92 60 |
| 25.4 | 8.04 | 16.47 | 8.91 | 72 103 76 |
| 30.4 | 9.05 | 7.76 | 8.28 | 91 85 87 |
| 35.4 | -7.25 | -15.12 | 9.13 | – – 107 |
| 40.4 | 12.12 | 2.83 | 9.12 | 141 68 122 |
| 45.4 | -7.14 | -16.43 | -5.48 | – – – |
| 50.4 | 8.94 | 3.88 | 3.83 | 151 99 99 |
| 55.4 | -6.16 | 1.80 | -149.51 | – 74 – |
| 60.4 | 5.80 | 10.97 | 6.98 | 145 200 160 |
| 65.4 | 6.60 | 5.71 | 10.26 | 168 156 209 |
| 70.4 | 87.97 | 23.34 | 6.69 | 660 340 182 |
| 75.4 | 6.87 | 6.07 | 7.64 | 198 186 208 |
| 80.4 | 8.59 | 10.53 | 7.44 | 236 261 219 |
| 85.4 | 29.30 | 15.75 | 10.23 | 462 339 273 |
| 90.4 | 6.76 | 4.20 | 8.64 | 235 185 266 |
| 95.4 | 3.35 | 6.17 | 5.88 | 175 237 231 |
| 100.4 | 0.24 | 12.77 | 6.27 | 49 359 251 |
| 105.4 | 12.98 | -0.50 | -22.23 | 380 – – |
| 110.4 | 4.76 | 5.35 | 4.07 | 241 255 223 |
| 115.4 | 7.65 | 6.78 | 7.33 | 319 300 312 |
| 120.4 | 7.53 | 31.22 | 13.30 | 330 673 439 |
| 125.4 | 9.36 | 6.72 | 6.79 | 384 325 327 |
| 130.4 | 8.42 | 3.69 | 10.12 | 378 250 415 |
| 135.4 | -1.91 | 3.84 | 8.87 | – 265 403 |
| 140.4 | 9.36 | 10.86 | 6.12 | 430 463 347 |
| 145.4 | 6.12 | -2.07 | 7.99 | 360 – 411 |
| 150.4 | 17.70 | 16.26 | 6.93 | 633 607 396 |
| 155.4 | 2.51 | 9.58 | 9.22 | 246 481 472 |
| 160.4 | 11.82 | 2.15 | 14.18 | 551 235 604 |
| 165.4 | -14.63 | 7.59 | 11.23 | – 456 554 |
| 170.4 | 1.39 | 5.09 | -0.57 | 201 384 – |
| 175.4 | 10.89 | 3.13 | 45.26 | 579 310 1180 |
| 180.4 | 4.06 | 1.38 | 3.19 | 363 212 322 |
| 185.4 | 5.07 | 6.56 | 5.82 | 418 475 447 |
| 190.4 | 12.46 | 3.58 | 0.33 | 672 361 110 |
| 195.4 | -0.33 | 2.73 | 0.57 | – 323 148 |
| 200.4 | -5.61 | 1.84 | 1.23 | – 272 222 |
| 205.4 | -54.24 | -162.75 | 3.27 | – – 372 |
| 210.4 | 2.23 | 2.63 | 4.50 | 314 341 446 |
| 215.4 | 1.76 | 0.87 | 3.25 | 286 200 389 |
| 220.4 | 0.85 | 1.73 | 0.71 | 203 290 185 |
| 225.4 | 7.13 | 2.96 | 6.59 | 602 388 579 |
| 230.4 | 1.77 | 4.00 | 2.99 | 306 461 398 |
| 235.4 | 4.47 | 4.70 | 4.51 | 497 511 500 |
| 240.4 | 2.50 | 2.83 | 3.61 | 380 405 457 |
| 245.4 | 2.86 | 3.20 | 33.51 | 415 439 1421 |
| 250.4 | 3.09 | 3.30 | 2.94 | 440 455 429 |
| 255.4 | 3.25 | 3.43 | 3.40 | 460 473 471 |
| 260.4 | 3.38 | 3.53 | 3.62 | 479 489 495 |
| 265.4 | 3.49 | 3.61 | 3.77 | 496 504 515 |
| 270.4 | 3.58 | 3.68 | 3.88 | 512 519 532 |
| 275.4 | 3.66 | 3.74 | 3.97 | 527 532 549 |
| 280.4 | 3.73 | 3.79 | 4.04 | 542 546 564 |
| 285.4 | 3.80 | 3.84 | 4.11 | 556 559 578 |
| 290.4 | 3.85 | 3.88 | 4.16 | 570 572 592 |
| 295.4 | 3.90 | 3.92 | 4.21 | 583 585 606 |
| 300.4 | 3.95 | 3.96 | 4.26 | 597 598 620 |
| 305.4 | 3.99 | 3.99 | 4.30 | 610 610 633 |

Where some of the whole tensor's principal values are negative and others positive the crystal is hyperbolic, and guides light on cones. These are the ranges over which the number of negative values stays the same, leaving out those narrower than 3 cm⁻¹:

| From (cm⁻¹) | To (cm⁻¹) | Signs |
| --- | --- | --- |
| 219 | 222 | one principal value negative |

A flat face binds a surface polariton near where ε rises through −1, and a small sphere resonates where it rises through −2. Taking each axis as if it were isotropic, and leaving out crossings that lie within 1 cm⁻¹ of a mode with strength along that axis:

| Axis | ε = −1 (cm⁻¹) | ε = −2 (cm⁻¹) |
| --- | --- | --- |
| x | 202, 220 | 201 |
| y | – | – |
| z | 190, 220 | 220 |

With a break of under 0.5 cm⁻¹ taken as none, the widest band in which ε is under −1 is 199.1–201.7 cm⁻¹ along x and 166.1–168.4 cm⁻¹ along z. Such a band can end within 1 cm⁻¹ of a mode, and so at a crossing that the table leaves out.

Along y, ε is under −1 from 36.9 to 39.8 cm⁻¹.

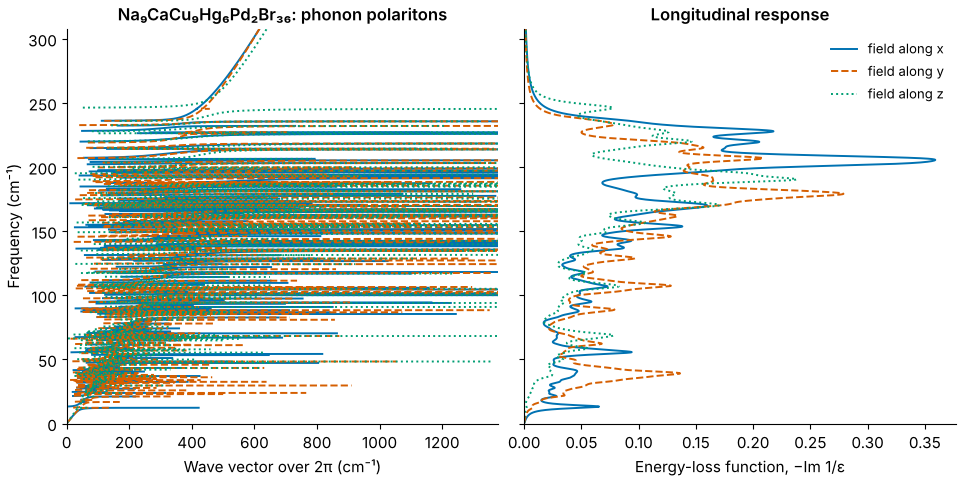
Left: the dispersion of light in polymorph F1 of Na9CaCu9Hg6Pd2Br36, without damping, for a field along each Cartesian axis. No wave travels where a curve is missing. Right: the energy-loss function with the assumed widths, which peaks at the longitudinal frequencies.

The widest ranges over which it is hyperbolic without a break, on a grid with steps of 0.05 cm⁻¹, are 166–171, 203–207 and 199–203 cm⁻¹.
